# Raman spectrum: Cr2Se2O7, polymorph S1

The nominal charges in Cr2Se2O7 are Cr +3, Se +4 and O -2.

## The Raman tensors

A vibration scatters light if it changes the polarisability. The modes are from r²SCAN+rVV10 with a Hubbard U of 3.59 eV on Cr. Each allowed mode was frozen in, by 0.03 Å for the atom that moves most and in both senses, and ε∞ was calculated for both in HSE06, in our DFT code, on a mesh of 3×2×2 k-points. The slope of the polarisability is V/4π times that of ε∞, and was averaged over the symmetry. This took the place of third-order perturbation theory, which was used only without spin.

The log of the vibrations tells of the spins and the U.

Our DFT code returned these values of ε∞, as xx, yy, zz, yz, xz and xy, with the normal coordinate Q in Å √amu:

| cm⁻¹ | Symmetry | Q | At +Q | At −Q |
| --- | --- | --- | --- | --- |
| 92.3 | Ag | 0.3568 | 3.788269 3.886917 4.051948 0.029052 -0.079548 -0.139799 | 3.787577 3.885577 4.036682 0.025712 -0.084748 -0.147278 |
| 107.0 | Ag | 0.4568 | 3.789397 3.888604 4.043551 0.030479 -0.080524 -0.146477 | 3.786731 3.883780 4.045237 0.024191 -0.084241 -0.140707 |
| 120.0 | Ag | 0.3733 | 3.788494 3.886857 4.044634 0.023015 -0.081420 -0.142830 | 3.787418 3.885673 4.043994 0.031599 -0.082990 -0.144399 |
| 141.0 | Ag | 0.4932 | 3.784551 3.877268 4.046517 0.025865 -0.081614 -0.138601 | 3.791932 3.896662 4.043345 0.028674 -0.082878 -0.148770 |
| 159.7 | Ag | 0.5381 | 3.788597 3.897239 4.048438 0.020623 -0.082246 -0.144647 | 3.788099 3.876998 4.041181 0.033900 -0.082250 -0.142443 |
| 170.4 | Ag | 0.4463 | 3.795567 3.898011 4.052743 0.020498 -0.083072 -0.143155 | 3.781205 3.876401 4.036572 0.033714 -0.081296 -0.144411 |
| 180.3 | Ag | 0.3627 | 3.789736 3.892661 4.045872 0.029117 -0.081627 -0.138744 | 3.786267 3.880144 4.042842 0.025821 -0.082811 -0.148330 |
| 192.1 | Ag | 0.3654 | 3.791368 3.890454 4.042450 0.019953 -0.085579 -0.142822 | 3.785019 3.883489 4.047025 0.034503 -0.079215 -0.144168 |
| 207.5 | Ag | 0.4498 | 3.781476 3.880684 4.035426 0.027170 -0.078528 -0.145660 | 3.796173 3.893850 4.054837 0.027365 -0.085639 -0.141476 |
| 223.9 | Ag | 0.4952 | 3.788646 3.880825 4.047959 0.032211 -0.085038 -0.135831 | 3.789300 3.893965 4.043059 0.022199 -0.079197 -0.152152 |
| 256.4 | Ag | 0.4249 | 3.791319 3.889225 4.052665 0.023801 -0.083465 -0.144313 | 3.785702 3.884261 4.036686 0.030850 -0.080998 -0.142981 |
| 285.2 | Ag | 0.3858 | 3.791239 3.880117 4.047745 0.028176 -0.083115 -0.142224 | 3.785898 3.893811 4.042891 0.026606 -0.081027 -0.145275 |
| 293.4 | Ag | 0.3273 | 3.792738 3.890046 4.046979 0.027839 -0.086829 -0.143510 | 3.784221 3.884384 4.042826 0.026990 -0.077288 -0.143736 |
| 320.2 | Ag | 0.3072 | 3.789658 3.884281 4.049635 0.029396 -0.080417 -0.147222 | 3.786971 3.889803 4.039938 0.025496 -0.083760 -0.140215 |
| 325.8 | Ag | 0.4931 | 3.785599 3.890183 4.051433 0.035291 -0.072410 -0.146688 | 3.793595 3.885105 4.042490 0.019386 -0.091926 -0.140543 |
| 340.1 | Ag | 0.3707 | 3.779453 3.864832 4.025174 0.024462 -0.085538 -0.141227 | 3.798493 3.909994 4.066168 0.030190 -0.078874 -0.146151 |
| 354.9 | Ag | 0.3291 | 3.787978 3.889968 4.051968 0.025894 -0.086713 -0.146225 | 3.789355 3.884017 4.038269 0.029141 -0.077285 -0.140869 |
| 381.0 | Ag | 0.2939 | 3.785102 3.894727 4.046943 0.030033 -0.081387 -0.146827 | 3.791572 3.877892 4.042870 0.025073 -0.082836 -0.140567 |
| 409.7 | Ag | 0.3366 | 3.788999 3.896856 4.058723 0.025501 -0.082485 -0.145744 | 3.788123 3.877339 4.031758 0.029210 -0.082157 -0.141532 |
| 428.3 | Ag | 0.3121 | 3.803599 3.895161 4.055009 0.028087 -0.092846 -0.146151 | 3.774378 3.878657 4.036696 0.026531 -0.071644 -0.141550 |
| 470.6 | Ag | 0.2790 | 3.799195 3.894867 4.054084 0.023593 -0.085626 -0.145168 | 3.777272 3.879381 4.035629 0.030852 -0.079137 -0.142165 |
| 492.6 | Ag | 0.2177 | 3.788292 3.885185 4.036900 0.019150 -0.071770 -0.151552 | 3.788537 3.887522 4.052928 0.035380 -0.092771 -0.135877 |
| 520.4 | Ag | 0.2396 | 3.783522 3.890416 4.043589 0.029582 -0.072785 -0.137773 | 3.794380 3.882663 4.047352 0.025306 -0.092569 -0.149448 |
| 539.4 | Ag | 0.2399 | 3.802299 3.899988 4.062167 0.020381 -0.081537 -0.146237 | 3.773755 3.874973 4.027022 0.033741 -0.082948 -0.141049 |
| 568.5 | Ag | 0.2695 | 3.772128 3.874287 4.034142 0.022753 -0.088348 -0.147129 | 3.805213 3.899899 4.055666 0.031519 -0.076392 -0.140455 |
| 570.6 | Ag | 0.2167 | 3.786761 3.886465 4.030215 0.021322 -0.075372 -0.143868 | 3.789720 3.885832 4.058334 0.033301 -0.089093 -0.143153 |
| 623.8 | Ag | 0.2171 | 3.784998 3.872998 4.047707 0.028577 -0.080300 -0.145396 | 3.791516 3.900620 4.043202 0.025424 -0.084676 -0.142291 |
| 643.5 | Ag | 0.2796 | 3.790567 3.897992 4.030493 0.051958 -0.082688 -0.144393 | 3.786567 3.875783 4.062658 0.002440 -0.082964 -0.142848 |
| 691.0 | Ag | 0.2294 | 3.794746 3.884570 4.057633 0.032476 -0.096377 -0.146345 | 3.780746 3.886992 4.031263 0.022416 -0.067932 -0.141115 |
| 726.9 | Ag | 0.3518 | 3.802606 3.885813 4.016351 0.030744 -0.057209 -0.152262 | 3.778111 3.892008 4.081720 0.025533 -0.108267 -0.135131 |
| 772.8 | Ag | 0.3203 | 3.767256 3.908062 4.017220 0.024153 -0.079356 -0.125972 | 3.815990 3.873198 4.077984 0.032930 -0.085335 -0.161075 |
| 838.9 | Ag | 0.3023 | 3.795790 3.835505 4.049352 0.030205 -0.064245 -0.135735 | 3.785163 3.946719 4.043316 0.024589 -0.099680 -0.152603 |
| 848.6 | Ag | 0.2446 | 3.833980 3.928003 4.104215 0.025995 -0.078328 -0.145711 | 3.747869 3.849280 3.991717 0.028258 -0.085229 -0.141394 |

The mean of a mode's two senses misses the relaxed cell's ε∞ by up to 0.030, mostly because these runs sample the k-points differently. What the two senses share cancels in their difference.

So the Raman tensors, in Å²/√amu, are as follows, with one for each partner of a degenerate mode.

| cm⁻¹ | Symmetry | xx | yy | zz | yz | xz | xy |
| --- | --- | --- | --- | --- | --- | --- | --- |
| 92.3 | Ag | 0.021 | 0.042 | 0.473 | 0.104 | 0.161 | 0.232 |
| 107.0 | Ag | 0.065 | 0.117 | -0.041 | 0.152 | 0.090 | -0.140 |
| 120.0 | Ag | 0.032 | 0.035 | 0.019 | -0.254 | 0.047 | 0.046 |
| 141.0 | Ag | -0.166 | -0.435 | 0.071 | -0.063 | 0.028 | 0.228 |
| 159.7 | Ag | 0.010 | 0.416 | 0.149 | -0.273 | 0.000 | -0.045 |
| 170.4 | Ag | 0.356 | 0.536 | 0.401 | -0.328 | -0.044 | 0.031 |
| 180.3 | Ag | 0.106 | 0.382 | 0.092 | 0.101 | 0.036 | 0.292 |
| 192.1 | Ag | 0.192 | 0.211 | -0.139 | -0.441 | -0.193 | 0.041 |
| 207.5 | Ag | -0.361 | -0.324 | -0.477 | -0.005 | 0.175 | -0.103 |
| 223.9 | Ag | -0.015 | -0.294 | 0.109 | 0.224 | -0.130 | 0.365 |
| 256.4 | Ag | 0.146 | 0.129 | 0.416 | -0.184 | -0.064 | -0.035 |
| 285.2 | Ag | 0.153 | -0.393 | 0.139 | 0.045 | -0.060 | 0.087 |
| 293.4 | Ag | 0.288 | 0.191 | 0.140 | 0.029 | -0.323 | 0.008 |
| 320.2 | Ag | 0.097 | -0.199 | 0.349 | 0.140 | 0.120 | -0.252 |
| 325.8 | Ag | -0.179 | 0.114 | 0.201 | 0.357 | 0.438 | -0.138 |
| 340.1 | Ag | -0.568 | -1.348 | -1.223 | -0.171 | -0.199 | 0.147 |
| 354.9 | Ag | -0.046 | 0.200 | 0.460 | -0.109 | -0.317 | -0.180 |
| 381.0 | Ag | -0.244 | 0.634 | 0.153 | 0.187 | 0.055 | -0.236 |
| 409.7 | Ag | 0.029 | 0.641 | 0.886 | -0.122 | -0.011 | -0.138 |
| 428.3 | Ag | 1.036 | 0.585 | 0.649 | 0.055 | -0.751 | -0.163 |
| 470.6 | Ag | 0.869 | 0.614 | 0.732 | -0.288 | -0.257 | -0.119 |
| 492.6 | Ag | -0.012 | -0.119 | -0.814 | -0.825 | 1.067 | -0.796 |
| 520.4 | Ag | -0.501 | 0.358 | -0.174 | 0.197 | 0.913 | 0.539 |
| 539.4 | Ag | 1.316 | 1.153 | 1.620 | -0.616 | 0.065 | -0.239 |
| 568.5 | Ag | -1.358 | -1.051 | -0.883 | -0.360 | -0.491 | -0.274 |
| 570.6 | Ag | -0.151 | 0.032 | -1.436 | -0.612 | 0.701 | -0.037 |
| 623.8 | Ag | -0.332 | -1.407 | 0.230 | 0.161 | 0.223 | -0.158 |
| 643.5 | Ag | 0.158 | 0.879 | -1.273 | 1.959 | 0.011 | -0.061 |
| 691.0 | Ag | 0.675 | -0.117 | 1.271 | 0.485 | -1.372 | -0.252 |
| 726.9 | Ag | 0.770 | -0.195 | -2.056 | 0.164 | 1.606 | -0.539 |
| 772.8 | Ag | -1.683 | 1.204 | -2.099 | -0.303 | 0.206 | 1.212 |
| 838.9 | Ag | 0.389 | -4.069 | 0.221 | 0.205 | 1.296 | 0.617 |
| 848.6 | Ag | 3.894 | 3.560 | 5.088 | -0.102 | 0.312 | -0.195 |

## The lines of a powder

A powder sees only a tensor's mean a and its anisotropy γ, summed in squares over any partners. The activity, here for each primitive cell, is 45a² + 7γ², and the depolarisation ratio is 3γ²/(45a² + 4γ²), which is 0.75 unless the mode keeps the whole symmetry. For the strongest line, at 849 cm⁻¹ (Ag), a² = 17.4793 and γ² = 2.3725 Å⁴/amu, so 45a² + 7γ² = 803.18. A line's area is the activity times (ν₀ − ν)⁴ (n + 1)/ν, where ν₀ is the laser's 18,797 cm⁻¹ and n is the mode's occupation, here 0.017 at 300 K. As the share of the light that is sent straight back, this line's is 210 × 10⁻⁹ per cm and steradian.

| cm⁻¹ | Symmetry | a² | γ² | Activity (Å⁴/amu) | Depolarisation | Area (strongest = 100) | Kinetic energy and motion |
| --- | --- | --- | --- | --- | --- | --- | --- |
| 92.3 | Ag | 0.0319 | 0.467 | 4.71 | 0.42 | 17.4 | O 54%, Se 37%; shifts SeO₃ groups |
| 107.0 | Ag | 0.0022 | 0.172 | 1.30 | 0.66 | 3.7 | Se 62%, O 32%; shifts SeO₃ groups |
| 120.0 | Ag | 0.0008 | 0.207 | 1.49 | 0.72 | 3.5 | Se 50%, O 36%; shifts SeO₃ groups |
| 141.0 | Ag | 0.0311 | 0.363 | 3.94 | 0.38 | 6.9 | Se 50%, O 36% |
| 159.7 | Ag | 0.0368 | 0.357 | 4.16 | 0.35 | 5.9 | Se 53%, O 38%; shifts SeO₃ groups |
| 170.4 | Ag | 0.186 | 0.357 | 10.9 | 0.11 | 13.7 | Se 57%, O 40%; shifts SeO₃ groups |
| 180.3 | Ag | 0.0374 | 0.371 | 4.28 | 0.35 | 4.9 | O 40%, Se 36%, Cr 23% |
| 192.1 | Ag | 0.0078 | 0.815 | 6.05 | 0.68 | 6.3 | O 43%, Se 40%, Cr 17% |
| 207.5 | Ag | 0.150 | 0.143 | 7.76 | 0.06 | 7.1 | O 50%, Cr 32%, Se 18% |
| 223.9 | Ag | 0.0044 | 0.728 | 5.29 | 0.70 | 4.3 | O 39%, Cr 35%, Se 26% |
| 256.4 | Ag | 0.0531 | 0.195 | 3.75 | 0.18 | 2.4 | Cr 58%, O 32% |
| 285.2 | Ag | 0.0011 | 0.330 | 2.36 | 0.72 | 1.3 | O 48%, Cr 41% |
| 293.4 | Ag | 0.0427 | 0.332 | 4.24 | 0.31 | 2.2 | O 58%, Cr 29% |
| 320.2 | Ag | 0.0068 | 0.519 | 3.94 | 0.65 | 1.8 | O 70%, Cr 27% |
| 325.8 | Ag | 0.0020 | 1.13 | 8.02 | 0.74 | 3.6 | Cr 52%, O 43% |
| 340.1 | Ag | 1.09 | 0.797 | 54.8 | 0.05 | 23.3 | O 75%, Cr 20% |
| 354.9 | Ag | 0.0419 | 0.627 | 6.27 | 0.43 | 2.5 | O 63%, Cr 35% |
| 381.0 | Ag | 0.0328 | 0.859 | 7.49 | 0.52 | 2.7 | O 73%, Cr 24%; turns SeO₃ groups |
| 409.7 | Ag | 0.269 | 0.688 | 16.9 | 0.14 | 5.5 | O 56%, Cr 43% |
| 428.3 | Ag | 0.572 | 1.96 | 39.5 | 0.18 | 12.0 | O 72%, Cr 20%; bends SeO₃ groups |
| 470.6 | Ag | 0.545 | 0.538 | 28.3 | 0.06 | 7.6 | O 70%, Cr 24%; stretches Cr–O |
| 492.6 | Ag | 0.0993 | 7.93 | 60.0 | 0.66 | 15.1 | O 93%; bends SeO₃ groups |
| 520.4 | Ag | 0.0112 | 4.05 | 28.9 | 0.73 | 6.8 | O 89%; bends SeO₃ groups |
| 539.4 | Ag | 1.86 | 1.49 | 94.1 | 0.05 | 21.0 | O 77%, Cr 16%; bends SeO₃ groups |
| 568.5 | Ag | 1.20 | 1.51 | 64.8 | 0.08 | 13.5 | O 75%, Cr 19%; stretches Cr–O |
| 570.6 | Ag | 0.268 | 4.52 | 43.7 | 0.45 | 9.0 | O 88%; stretches Cr–O |
| 623.8 | Ag | 0.253 | 2.38 | 28.0 | 0.34 | 5.2 | O 86%; stretches Se–O out of phase |
| 643.5 | Ag | 0.0062 | 15.1 | 106 | 0.75 | 18.8 | O 86%; stretches Se–O out of phase |
| 691.0 | Ag | 0.372 | 7.99 | 72.7 | 0.49 | 11.7 | O 90%; stretches Cr–O |
| 726.9 | Ag | 0.243 | 14.9 | 115 | 0.63 | 17.4 | O 84%; stretches Se–O out of phase |
| 772.8 | Ag | 0.738 | 14.5 | 135 | 0.48 | 18.9 | O 86%; stretches Se–O out of phase |
| 838.9 | Ag | 1.33 | 25.5 | 238 | 0.47 | 30.1 | O 90%; stretches Se–O |
| 848.6 | Ag | 17.5 | 2.37 | 803 | 0.01 | 100.0 | O 90%; stretches Se–O |

The Raman tensors are static ones, which hold for a laser well below the crystal's electronic transitions. On its k-mesh, r²SCAN+rVV10+U gives a gap of 3.06 eV and a smallest direct gap of 3.14 eV. The HSE06 run for the field gives a gap of 3.96 eV on its own mesh. The laser's 2.33 eV is 0.73 eV below the smallest calculated gap, where the approach to resonance can already strengthen some lines more than others.

These gaps are only a guide to where absorption starts, since semilocal functionals tend to make gaps too small, a k-mesh can miss the band edges, and excitons are left out. The modes' frequencies and symmetries don't depend on the laser, but the strengths are those of scattering far from resonance, and a spectrum measured with this laser may have different ones.

A band gap doesn't give the energies of any transitions within the d shell of Cr, which can lie below it. One near the laser's energy could change the lines' strengths.

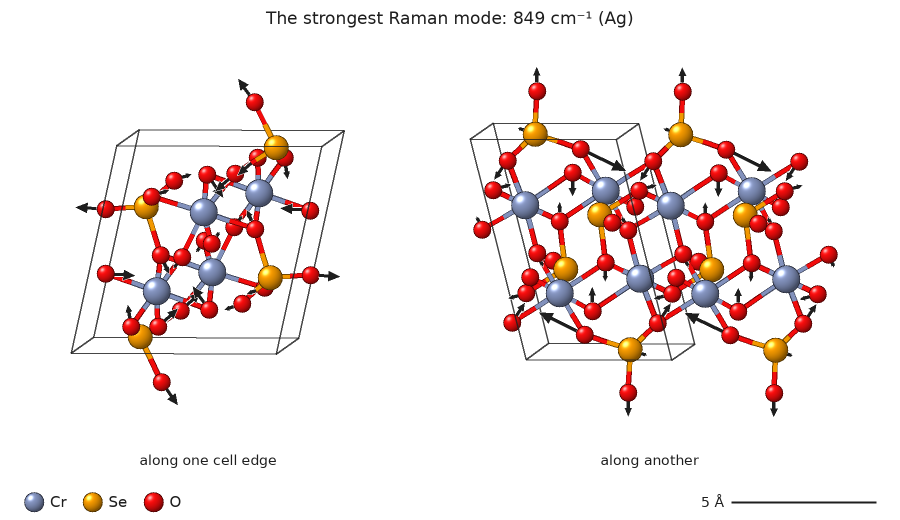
The strongest Raman mode of polymorph S1 of Cr2Se2O7, at 849 cm⁻¹ (Ag). Its kinetic energy and motion: O 90%; stretches Se–O. The arrows give the atoms' displacements, much enlarged and seen along two edges of the cell. Those under 15% of the largest are left out.

With each line a Lorentzian of 6 cm⁻¹, an assumed width, the spectrum's peaks are as follows, in % of the tallest.

| cm⁻¹ | Height |
| --- | --- |
| 92 | 17.3 |
| 107 | 4.6 |
| 120 | 4.0 |
| 141 | 7.2 |
| 160 | 7.1 |
| 170 | 14.5 |
| 180 | 6.6 |
| 192 | 7.1 |
| 208 | 7.5 |
| 224 | 4.6 |
| 256 | 2.6 |
| 286 | 1.7 |
| 293 | 2.6 |
| 326 | 5.0 |
| 340 | 23.1 |
| 355 | 3.5 |
| 381 | 3.0 |
| 410 | 5.8 |
| 428 | 12.0 |
| 470 | 7.9 |
| 492 | 15.1 |
| 520 | 7.4 |
| 539 | 20.9 |
| 569 | 20.1 |
| 624 | 5.6 |
| 644 | 18.6 |
| 691 | 11.8 |
| 727 | 17.3 |
| 773 | 18.7 |
| 839 | 38.0 |
| 848 | 100.0 |

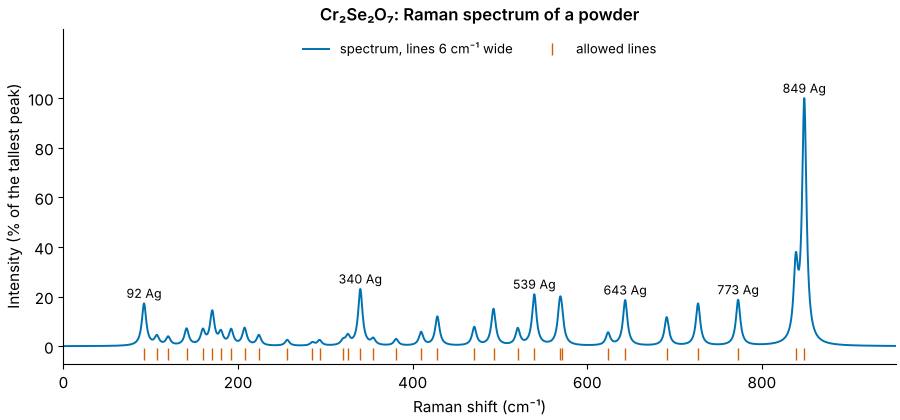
The Stokes Raman spectrum of a powder of polymorph S1 of Cr2Se2O7, for a laser at 532 nm and 300 K, with resonance left out, with an assumed width of 6 cm⁻¹. The ticks mark every real line that symmetry allows.

## Error bars

Strong modes were repeated from a mesh of 5×3×3, which returned:

| cm⁻¹ | Symmetry | Q | At +Q | At −Q |
| --- | --- | --- | --- | --- |
| 848.6 | Ag | 0.2446 | 3.855314 3.960287 4.130909 0.033367 -0.070128 -0.142531 | 3.766119 3.877658 4.014579 0.034604 -0.078325 -0.138705 |
| 643.5 | Ag | 0.2796 | 3.810225 3.928229 4.055325 0.059414 -0.075089 -0.141430 | 3.806138 3.905850 4.086973 0.008540 -0.075664 -0.140037 |

For the mode at 849 cm⁻¹ (Ag), the tensor above, which is averaged over the symmetry, has a summed square of 54.02 Å⁴/amu. Times (8πQ/V)², with V = 278.02 Å³, that is 0.02641 for the change in ε∞. The repeat gives 0.02848, which differs by 8%, rounded up. For the mode at 643 cm⁻¹ (Ag), the tensor above, which is averaged over the symmetry, has a summed square of 10.1 Å⁴/amu. Times (8πQ/V)², with V = 278.02 Å³, that is 0.006453 for the change in ε∞. The repeat gives 0.0067, which differs by 4%, rounded up. The areas are uncertain by about as much.

The error bars are numerical, and rounded up. They leave out the functional's own error, which is usually the larger, and all effects of temperature.

```
Our DFT code, HSE06 with spin, ε∞ of a frozen mode: 22 atoms (P-1 at rest), 3×2×2 k-points, 500 eV, 35 s (median of 66 runs) on one NVIDIA GB200 GPU
Our DFT code, HSE06 with spin, ε∞ of a frozen mode, from a finer mesh: 22 atoms (P-1 at rest), 5×3×3 k-points, 500 eV, 108 s (median of 4 runs) on one NVIDIA GB200 GPU
```

## Limits

The polarisability is the static one. Widths are assumed, and overtones and longitudinal lines are left out.
